# The statistical mechanics of Ba5Eu2Se4O16

The nominal charges in Ba5Eu2Se4O16 are Ba +2, Eu +3, Se +4 and O -2. This works out the orderings within each of its polymorphs, which polymorph is lowest at each temperature, and whether it would split into other compounds. These energies come from a learned interatomic potential, not from DFT, and are for static structures at zero pressure. Heights are in meV per atom above the lowest state that the search found. A structure is given by its space group, its conventional cell in Å and degrees, and one atom of each site, with its Wyckoff position and fractional coordinates. Wave vectors and meshes refer to the primitive cell that was calculated, which isn't always the one printed. An atom's neighbours are those within 1.2 times the distance of its nearest, with each distance scaled by the two atoms' covalent radii, and any within the sum of those radii.

## Exchanges

The energy in eV to exchange two atoms and relax, from the cheapest to the dearest exchange tried:
In S1, in a cell of 54 atoms: Se with Ba, 3.06 to 6.38; Se with Eu, 2.88 to 4.71; Ba with Eu, 1.92 to 3.10.
In S2, in a cell of 54 atoms: Se with Ba, 2.94 to 8.15; Se with Eu, 2.42 to 4.59; Ba with Eu, 1.79 to 2.76.
In S3, in a cell of 54 atoms: Se with Ba, 2.61 to 6.28; Se with Eu, 2.87 to 4.67; Ba with Eu, 1.86 to 3.05.
In S4, in a cell of 54 atoms: Se with Ba, 4.88 to 8.13; Se with Eu, 3.23 to 4.77; Ba with Eu, 1.84 to 2.64.
In S5, in a cell of 54 atoms: Se with Ba, 3.13 to 7.94; Se with Eu, 2.32 to 4.58; Ba with Eu, 1.88 to 2.75.
In S6, in a cell of 54 atoms: Se with Ba, 2.34 to 7.80; Se with Eu, 2.65 to 4.96; Ba with Eu, 1.78 to 2.95.
In S7, in a cell of 54 atoms: Se with Ba, 3.22 to 6.30; Se with Eu, 2.27 to 4.54; Ba with Eu, 1.95 to 2.91.
In S8, in a cell of 54 atoms: Se with Ba, 2.55 to 8.11; Se with Eu, 2.64 to 4.67; Ba with Eu, 1.72 to 2.82.
In S9, in a cell of 54 atoms: Se with Ba, 2.39 to 7.92; Se with Eu, 2.64 to 4.84; Ba with Eu, 1.83 to 2.81.
In S10, in a cell of 54 atoms: Se with Ba, 2.44 to 8.01; Se with Eu, 2.70 to 4.57; Ba with Eu, 1.92 to 2.66.
In S11, in a cell of 54 atoms: Se with Ba, 4.10 to 8.69; Se with Eu, 2.72 to 4.54; Ba with Eu, 1.76 to 2.80.
In S12, in a cell of 54 atoms: Se with Ba, 2.44 to 8.68; Se with Eu, 2.61 to 4.68; Ba with Eu, 1.91 to 2.94.

## Competing phases

130 phases of these elements were relaxed in the same potential. They are known or predicted structures, some with an element swapped. The lowest mixture of them with the composition Ba5Eu2Se4O16, by shares of the atoms, with formation energies in eV per atom:
0.2593 of BaEu2O4 (Pnma), -3.3001
0.7407 of BaSeO3 (Pnma), -2.1558
The mixture's formation energy is -2.4524 and that of the lowest state of Ba5Eu2Se4O16 is -2.3775 eV per atom, so the crystal lies 74.9 meV/atom above the mixture at 0 K, without zero-point energy. At 0 K in this potential, Ba5Eu2Se4O16 is unstable against decomposition into BaEu2O4 and BaSeO3. A competing phase that the list lacks would raise that height.

Other phases, with the space group that each started in, its formation energy in eV per atom and its height in meV per atom above that mixture's plane, which isn't unique, as the mixture has fewer phases than elements:
Eu2O3 (Ia-3) -3.445, 0
BaSeO4 (Pnma) -1.972, 0
BaSeO4 (P21/c) -1.965, +7
BaSeO4 (I41/a) -1.949, +23
Eu2O3 (C2/m) -3.421, +24
Eu2O3 (P-3m1) -3.418, +27
BaEu2O4 (Cmcm) -3.258, +42
BaSeO3 (P21/c) -2.110, +46
Ba3SeO6 (R-3) -2.310, +48
Ba3Eu4O9 (R3) -3.195, +60
Ba2SeO5 (I4mm) -2.149, +65
Ba2Eu2O5 (Pbam) -3.135, +85
BaO (Fm-3m) -2.844, +94
Eu6SeO12 (R-3) -2.928, +106
BaO (Cmcm) -2.828, +110
BaO (P63/mmc) -2.816, +122
BaO2 (I4/mmm) -2.172, +138
EuO2 (C2/m) -2.906, +140
BaO2 (Pnma) -2.139, +170
Eu2SeO6 (I41/acd) -2.400, +176
Eu2SeO6 (C2/c) -2.399, +176
Ba2EuSeO6 (Fm-3m) -2.398, +182
Eu2SeO5 (Aem2) -2.559, +207
Ba2EuO4 (I4/mmm) -2.769, +215
Eu7O12 (R-3) -3.037, +219
BaO2 (P21/c) -2.090, +220
Ba2Se3O8 (P-1) -1.813, +222
BaO (P4/nmm) -2.707, +231
BaEuO3 (Pnma) -2.751, +252
BaEuO3 (Imma) -2.750, +253
BaEuO3 (R-3c) -2.748, +255
Eu9O16 (P-1) -2.928, +278
Eu3O4 (Pnma) -3.335, +281
BaSe2O5 (P21/c) -1.667, +294
Eu5O9 (I-4) -2.878, +310
Eu2Se3O9 (P-1) -1.945, +336
EuSeO4 (P21/c) -1.924, +417
EuSeO4 (I41/a) -1.920, +420
Eu2Se3O12 (R-3c) -1.642, +422
EuSeO4 (Pnma) -1.902, +438
EuSeO4 (Cmce) -1.895, +445
EuSeO3 (P21/m) -2.111, +487
EuSeO3 (Pnma) -2.110, +487
EuSeO3 (P21/c) -2.106, +491
EuSeO3 (P21/c) -2.106, +492
Eu2Se3O8 (P-1) -1.826, +550
BaEuO2 (R-3m) -2.938, +552
EuSe2O6 (P21/c) -1.546, +559
EuSe2O5 (P-1) -1.635, +601
EuSe2O5 (P21/c) -1.617, +619
BaO4 (P21/c) -1.177, +630
Eu6O7 (C2/m) -3.137, +676
Eu2SeO2 (P-3m1) -3.039, +755
Ba2SeO (P4/nmm) -2.571, +802
Eu2SeO2 (I4/mmm) -2.988, +805
BaEu4O5 (I4/m) -3.007, +815
Eu3SeO3 (C2/m) -3.030, +835
BaO6 (C2/c) -0.745, +847
SeO2 (P42/mbc) -0.757, +877
SeO2 (Pbam) -0.757, +877
SeO2 (Pmc21) -0.752, +882
SeO2 (Pmc21) -0.751, +884
Eu4Se3O4 (Amm2) -2.762, +941
Se2O5 (P21/c) -0.585, +966
EuO (Fm-3m) -3.075, +968
EuO (Cmcm) -3.049, +994
EuO (P63/mmc) -3.011, +1032
EuO (P63mc) -3.006, +1037
BaO10 (P4/mcc) -0.359, +1038
BaO10 (P4/mmm) -0.345, +1051
Ba3Se2O (C2/c) -2.465, +1053
O2 (C2/m) 0.000, +1054
O2 (P41212) 0.000, +1054
Ba3O2 (I41md) -2.151, +1164
BaSe (Fm-3m) -2.396, +1413
Eu4Se3O2 (C2/m) -2.587, +1705
Ba2O (Ibam) -1.846, +1720
Eu2Se2O (Pnma) -2.420, +1722
Eu2Se2O (P21/c) -2.419, +1723
Ba2Se3 (P-1) -1.866, +1740
Ba2O (P4/nmm) -1.801, +1765
Ba6Se5 (C2/m) -2.135, +1766
BaSe2 (I4/mcm) -1.650, +1822
BaSe2 (C2/c) -1.646, +1826
Ba4Se3 (R-3m) -1.995, +1958
BaSe3 (P-421m) -1.273, +2030
BaSe3 (P21212) -1.221, +2082
BaEu2Se4 (Pnma) -2.028, +2267
BaEu2Se4 (I-42d) -1.966, +2330
EuSe (Fm-3m) -2.379, +2535
Eu3Se4 (I-43d) -2.027, +2585
EuSe2 (P21) -1.598, +2610
EuSe2 (P4/nmm) -1.589, +2619
Eu3Se4 (Pnma) -1.986, +2625
EuSe2 (C2/c) -1.554, +2654
Eu2Se3 (Pnma) -1.832, +2658
Eu2Se3 (I-42d) -1.824, +2666
EuSe3 (P-421m) -1.160, +2695
Eu2Se3 (Fddd) -1.778, +2712
Eu3Se4 (C2/m) -1.887, +2724
EuSe2 (I4/mmm) -1.479, +2729
Se (P3221) 0.000, +2796
Se (P3121) 0.000, +2796
Se (P21/c) 0.020, +2816
Ba (Im-3m) 0.000, +4822
Ba (Cmcm) 0.000, +4822
Ba (Fm-3m) 0.014, +4836
Ba5Eu (Cmmm) 0.008, +5198
Ba3Eu (Fm-3m) 0.008, +5382
Ba3Eu (P63/mmc) 0.016, +5391
Ba3Eu (I4/mmm) 0.024, +5398
BaEu (P4/nmm) 0.016, +5943
BaEu (Pmma) 0.020, +5947
BaEu (Pm-3m) 0.020, +5947
BaEu (Cmmm) 0.023, +5950
BaEu2 (I4/mmm) 0.018, +6313
BaEu3 (P63/mmc) 0.015, +6495
BaEu3 (Pm-3m) 0.023, +6503
BaEu3 (I4/mmm) 0.024, +6503
BaEu4 (R-3m) 0.018, +6608
Eu (P63/mmc) 0.000, +7032
Eu (Cmcm) 0.000, +7032
Eu (Fm-3m) 0.003, +7035

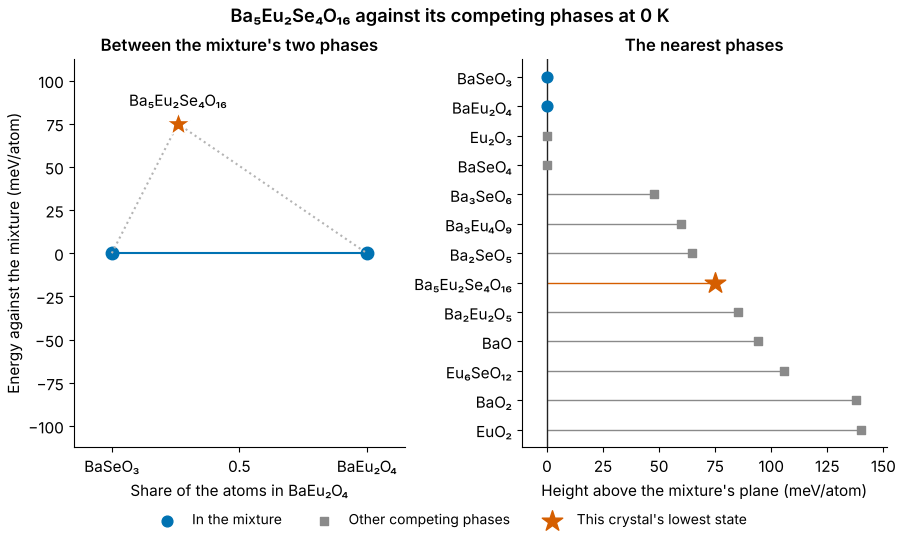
At 0 K the lowest state of Ba5Eu2Se4O16 lies 74.9 meV/atom above the lowest mixture of the competing phases that were tried, which by shares of the atoms is 74% BaSeO3 and 26% BaEu2O4. On the right, the lowest form of each nearby phase is set against a plane through the mixture's energies. With fewer phases than elements that plane isn't unique, so the other phases' heights depend on its choice.

## The polymorphs against temperature

A polymorph is one ordered structure, or one framework with all its orderings, and states of nearly the same structure count as one. Its free energy is its static energy, with the free energy of its own orderings if it has any, plus harmonic vibrations, which for a framework are interpolated between those of up to three orderings. The symmetry copies of a framework's lowest ordering don't count as entropy in it. Polymorphs don't mix: at each temperature the crystal takes the one of lowest free energy. The harmonic estimate flatters floppy frameworks, above all when hot, and knows nothing of melting. Orderings are worked out for only a few frameworks at most, so any other polymorph has no entropy of mixing, and its free energy is an upper bound.

The polymorphs in order of free energy at 300 K, with the space group (at a tolerance of its own, so it can differ from the other tables') and the volume in Å³/atom of the lowest state, and the energy in meV per atom above the products: static, and then the free energy at 100, 300, 600 and 900 K:
S1, P21, 17.48: +74.9; +72.8, +69.7, +64.8, +59.9
S2, P21, 17.71: +76.3; +73.9, +70.4, +64.9, +59.2
S3, P-1, 17.45: +77.6; +75.4, +72.1, +66.9, +61.6
S5, P1, 17.70: +78.5; +76.0, +72.5, +66.8, +61.0
S7, P1, 17.59: +78.7; +76.2, +72.5, +66.7, +60.7
S4, Cc, 17.71: +78.3; +76.0, +72.6, +67.2, +61.7
S8, P1, 17.56: +78.7; +76.3, +72.8, +67.3, +61.6
S11, P-1, 17.64: +79.3; +76.7, +72.9, +66.9, +60.8
S6, P2, 17.44: +78.7; +76.5, +73.3, +68.2, +63.0
S9, P1, 17.61: +78.8; +76.6, +73.3, +68.2, +62.9
S10, P-1, 17.70: +79.0; +76.8, +73.5, +68.4, +63.1
S13, P1, 17.52: +80.1; +77.6, +73.9, +68.0, +62.0
S12, P1, 17.48: +79.8; +77.5, +74.2, +69.0, +63.6
S15, P2, 17.55: +81.5; +79.0, +75.1, +69.0, +62.8
S40, P2, 17.49: +86.8; +83.7, +78.9, +71.4, +63.7 (its lowest state is S39)

Would Ba5Eu2Se4O16 split into other compounds? At each temperature in K, its lowest polymorph, that polymorph's free energy in meV per atom above the products', so that it splits where this is positive, and the reaction:
0 (static): S1, +74.9; Ba5Eu2Se4O16 → BaEu2O4 + 4 BaSeO3
100: S1, +72.8; Ba5Eu2Se4O16 → 4 BaSeO3 + BaEu2O4
200: S1, +71.3; Ba5Eu2Se4O16 → 4 BaSeO3 + BaEu2O4
300: S1, +69.7; Ba5Eu2Se4O16 → 4 BaSeO3 + BaEu2O4
450: S1, +67.3; Ba5Eu2Se4O16 → 4 BaSeO3 + BaEu2O4
600: S1, +64.8; Ba5Eu2Se4O16 → 4 BaSeO3 + BaEu2O4
750: S2, +62.0; Ba5Eu2Se4O16 → 4 BaSeO3 + BaEu2O4
900: S2, +59.2; Ba5Eu2Se4O16 → 4 BaSeO3 + BaEu2O4

In this potential, at 100, 200, 300, 450, 600, 750 and 900 K Ba5Eu2Se4O16 is unstable, and would split into BaEu2O4 and BaSeO3. The products are the lowest mixture of the competing phases at each temperature, as ordered harmonic solids or ideal gases at 1 bar. There are no liquids, so a temperature at which a gas appears is rough. They form no solid solutions, which flatters a hot crystal. Nothing here says how fast it would split. Among the products at 0 K, BaSeO3 came from a known structure with an element swapped.

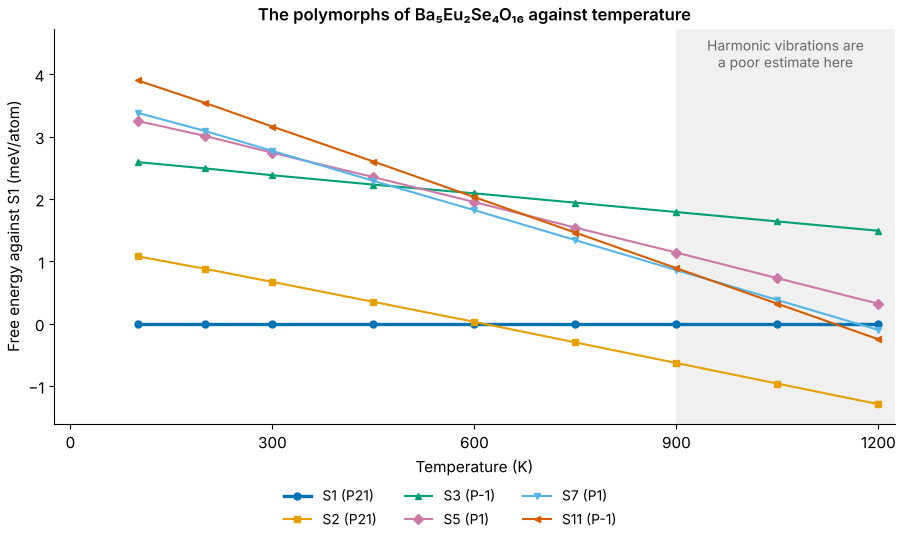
The free energies of the 6 polymorphs that come nearest to the lowest at some temperature up to 900 K, each with harmonic vibrations and any orderings of its own. The lowest is S1 from 100 to 600 K and S2 from 750 to 900 K. The next is S2 at 300 K, 0.7 meV/atom higher, and S1 at 900 K, 0.6 meV/atom higher.

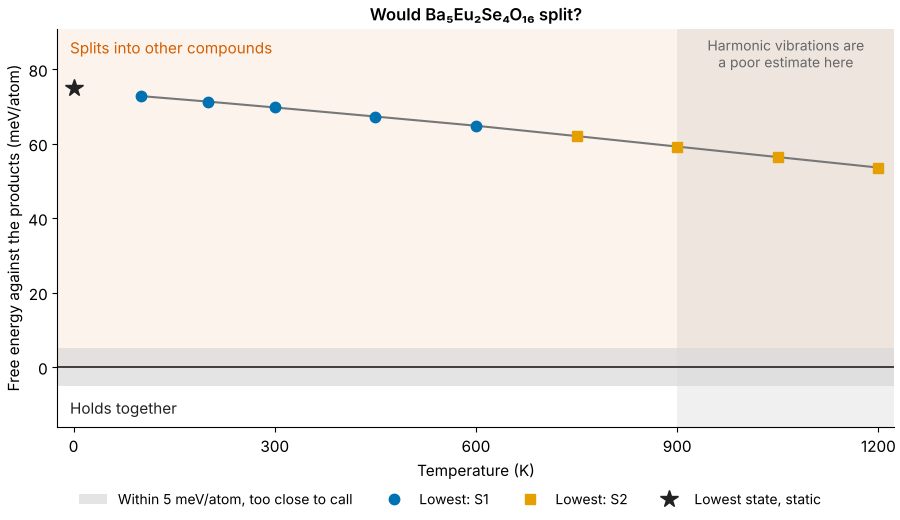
The free energy of the lowest polymorph against the lowest products at each temperature, in the learned potential with harmonic vibrations on both sides. It lies at +69.7 meV/atom at 300 K and +59.2 at 900 K. The products are BaEu2O4 and BaSeO3 at 300 K, and the same at 900 K. They form no solid solutions, and nothing is allowed to melt.
